# The orderings of Cd5Bi6PbO18F6 on framework F2

The nominal charges in Cd5Bi6PbO18F6 are Cd +2, Bi +5, Pb +2, O -2 and F -1. This lists ways in which its elements can be arranged on one framework, each relaxed, atoms and cell together. These energies come from a learned interatomic potential, not from DFT, and are for static structures at zero pressure.

Framework F2 was taken from state S33. In its cell of 36 atoms, Cd, Pb and Bi share sites, which gives 5544 arrangements. With the shared sites taken as alike it has space group P1, and 1 symmetry operations map the cell on itself. 733 distinct ones were relaxed. A lattice cluster expansion proposed most of them, by importance sampling, but every energy is the potential's own. In 45 the atoms left the framework as they relaxed.

The mean cell, in Å and degrees: a 5.562, b 7.635, c 13.074, α 91.9, β 101.4, γ 91.7
Its other atoms, in fractional coordinates:
O 0.355 0.960 0.540
O 0.914 0.489 0.783
O 0.052 0.775 0.946
O 0.877 0.828 0.627
O 0.554 0.274 0.933
O 0.739 0.238 0.574
O 0.532 0.919 0.797
O 0.432 0.571 0.808
O 0.984 0.476 0.191
O 0.870 0.005 0.426
O 0.459 0.547 0.330
O 0.109 0.056 0.105
O 0.919 0.521 0.265
O 0.985 0.084 0.794
O 0.566 0.005 0.059
O 0.079 0.349 0.976
O 0.387 0.256 0.688
O 0.540 0.581 0.413
F 0.589 0.211 0.264
F 0.207 0.261 0.393
F 0.559 0.585 0.058
F 0.170 0.539 0.577
F 0.190 0.861 0.294
F 0.674 0.845 0.239
The shared sites:
1 0.813 0.043 0.948
2 0.223 0.320 0.820
3 0.781 0.535 0.929
4 0.093 0.236 0.544
5 0.173 0.797 0.791
6 0.508 0.064 0.404
7 0.605 0.506 0.660
8 0.039 0.789 0.493
9 0.650 0.032 0.673
10 0.387 0.259 0.082
11 0.916 0.048 0.237
12 0.324 0.809 0.095

Each line gives the elements on the shared sites in that order, the space group before relaxing if it isn't P1, the number of arrangements that symmetry makes the same as this one, the relaxed volume in Å³/atom, and the energy in meV per atom above the lowest state of Cd5Bi6PbO18F6 that the search found. These are the 100 lowest of the 733, in no order.

Cd Bi Cd Cd Bi Cd Bi Bi Pb Bi Bi Cd, ×1, 14.84, +28.1
Bi Bi Bi Cd Pb Cd Bi Bi Cd Cd Cd Bi, ×1, 15.12, +27.0
Cd Pb Cd Bi Bi Cd Bi Cd Bi Bi Cd Bi, ×1, 14.96, +22.8
Bi Bi Cd Cd Pb Cd Bi Bi Cd Bi Cd Bi, ×1, 14.96, +17.0
Cd Bi Cd Cd Bi Bi Cd Bi Pb Bi Cd Bi, ×1, 14.47, +29.3
Cd Bi Cd Cd Cd Bi Bi Bi Pb Bi Cd Bi, ×1, 14.84, +26.7
Bi Cd Cd Bi Bi Cd Cd Bi Pb Bi Cd Bi, ×1, 15.29, +22.8
Pb Cd Cd Cd Bi Cd Bi Bi Bi Bi Cd Bi, ×1, 14.77, +28.6
Bi Bi Cd Cd Cd Cd Cd Bi Pb Bi Bi Bi, ×1, 14.87, +29.0
Cd Bi Bi Cd Cd Cd Pb Bi Bi Bi Cd Bi, ×1, 14.97, +29.1
Bi Bi Cd Bi Cd Cd Cd Bi Pb Bi Cd Bi, ×1, 14.74, +22.7
Bi Pb Cd Cd Bi Cd Bi Bi Cd Bi Cd Bi, ×1, 14.96, +22.1
Cd Pb Bi Cd Cd Cd Bi Bi Bi Bi Cd Bi, ×1, 15.02, +18.7
Cd Cd Bi Bi Bi Cd Bi Bi Cd Pb Cd Bi, ×1, 14.98, +28.3, left the framework
Cd Cd Pb Bi Cd Cd Bi Bi Bi Bi Cd Bi, ×1, 15.03, +28.3
Cd Pb Bi Cd Bi Cd Cd Bi Bi Bi Cd Bi, ×1, 14.77, +24.2
Cd Pb Cd Cd Bi Cd Bi Cd Bi Bi Bi Bi, ×1, 15.12, +22.8
Cd Pb Bi Cd Cd Cd Bi Bi Bi Cd Bi Bi, ×1, 14.97, +23.4
Cd Bi Cd Bi Pb Cd Cd Bi Bi Bi Cd Bi, ×1, 14.57, +18.1
Pb Bi Cd Cd Bi Cd Bi Bi Cd Bi Bi Cd, ×1, 14.81, +26.9
Bi Bi Cd Bi Cd Cd Bi Cd Pb Bi Cd Bi, ×1, 15.07, +25.6
Cd Pb Cd Cd Cd Cd Bi Bi Bi Bi Bi Bi, ×1, 14.87, +19.4
Cd Pb Cd Cd Bi Cd Cd Bi Bi Bi Bi Bi, ×1, 14.98, +26.5
Bi Cd Bi Cd Cd Cd Bi Bi Pb Bi Cd Bi, ×1, 15.00, +20.3
Cd Pb Bi Cd Bi Cd Cd Bi Bi Cd Bi Bi, ×1, 14.95, +28.4
Cd Pb Bi Bi Bi Cd Cd Bi Bi Cd Cd Bi, ×1, 14.97, +25.1
Bi Bi Cd Cd Bi Cd Bi Bi Pb Cd Cd Bi, ×1, 14.82, +27.2
Cd Pb Cd Bi Bi Cd Cd Bi Bi Bi Cd Bi, ×1, 14.86, +29.2
Pb Bi Cd Bi Bi Cd Cd Bi Bi Cd Cd Bi, ×1, 14.75, +28.6
Cd Pb Bi Bi Bi Cd Bi Bi Cd Bi Cd Cd, ×1, 14.97, +28.5
Bi Bi Cd Cd Cd Cd Bi Cd Pb Bi Bi Bi, ×1, 15.20, +26.5
Cd Pb Cd Bi Cd Cd Bi Bi Bi Bi Cd Bi, ×1, 14.89, +27.1
Bi Cd Cd Bi Bi Cd Bi Cd Pb Bi Cd Bi, ×1, 15.03, +28.5
Cd Bi Pb Bi Bi Cd Cd Bi Bi Cd Cd Bi, ×1, 14.61, +26.0
Bi Bi Cd Cd Cd Cd Bi Bi Pb Cd Bi Bi, ×1, 14.79, +28.9
Cd Pb Bi Bi Cd Cd Bi Cd Bi Bi Cd Bi, ×1, 15.15, +26.7
Cd Bi Bi Cd Cd Cd Bi Bi Pb Bi Bi Cd, ×1, 14.95, +21.8
Cd Bi Cd Cd Bi Cd Pb Bi Bi Bi Cd Bi, ×1, 14.83, +26.8
Cd Pb Bi Bi Bi Cd Cd Cd Bi Bi Cd Bi, ×1, 14.93, +29.4
Pb Cd Bi Cd Cd Cd Bi Bi Bi Bi Cd Bi, ×1, 14.85, +15.4
Bi Bi Cd Bi Bi Cd Cd Bi Pb Cd Cd Bi, ×1, 14.85, +22.6
Cd Pb Cd Cd Bi Cd Bi Bi Bi Bi Cd Bi, ×1, 14.85, +17.7
Bi Bi Cd Bi Cd Cd Bi Bi Pb Cd Cd Bi, ×1, 14.96, +29.0
Bi Bi Pb Cd Bi Cd Bi Bi Cd Cd Cd Bi, ×1, 15.16, +22.3
Bi Bi Cd Bi Pb Cd Cd Bi Cd Bi Cd Bi, ×1, 14.85, +20.3
Pb Cd Bi Bi Cd Cd Bi Bi Bi Cd Cd Bi, ×1, 15.21, +24.4
Bi Cd Cd Cd Bi Cd Bi Bi Pb Bi Cd Bi, ×1, 14.95, +27.7
Bi Bi Cd Cd Cd Cd Bi Bi Pb Bi Cd Bi, ×1, 14.92, +12.5
Bi Pb Cd Bi Bi Cd Cd Bi Cd Bi Cd Bi, ×1, 14.94, +23.0
Pb Cd Bi Cd Bi Cd Bi Cd Bi Bi Cd Bi, ×1, 15.07, +28.2
Pb Bi Bi Bi Cd Cd Cd Bi Bi Cd Cd Bi, ×1, 14.66, +25.8
Bi Bi Bi Cd Cd Cd Bi Bi Pb Cd Cd Bi, ×1, 15.05, +18.7
Bi Cd Cd Bi Bi Cd Pb Bi Cd Bi Cd Bi, ×1, 14.73, +26.4
Bi Cd Bi Bi Cd Cd Bi Cd Pb Bi Cd Bi, ×1, 15.31, +28.6
Cd Bi Bi Cd Bi Cd Bi Bi Cd Cd Pb Bi, ×1, 14.82, +29.5
Bi Bi Cd Cd Bi Cd Cd Bi Pb Bi Cd Bi, ×1, 14.79, +19.1
Cd Cd Bi Cd Bi Cd Bi Bi Pb Bi Cd Bi, ×1, 14.87, +20.2
Bi Cd Bi Cd Bi Cd Bi Bi Pb Bi Cd Cd, ×1, 15.12, +22.1
Pb Cd Cd Bi Bi Cd Bi Cd Bi Bi Bi Cd, ×1, 15.05, +28.2
Cd Bi Cd Bi Bi Cd Bi Cd Pb Bi Cd Bi, ×1, 14.89, +24.5
Pb Bi Bi Cd Cd Cd Bi Bi Cd Cd Bi Bi, ×1, 14.96, +28.8
Pb Cd Bi Bi Cd Cd Bi Bi Bi Bi Cd Cd, ×1, 15.06, +26.5
Pb Bi Cd Cd Cd Cd Bi Bi Cd Bi Bi Bi, ×1, 15.07, +18.0
Bi Bi Cd Cd Pb Bi Bi Bi Cd Cd Cd Bi, ×1, 14.79, +25.2
Pb Bi Bi Bi Cd Cd Bi Bi Cd Cd Cd Bi, ×1, 14.87, +28.0
Cd Bi Cd Cd Bi Cd Bi Cd Pb Bi Bi Bi, ×1, 15.13, +26.4
Cd Bi Bi Cd Bi Cd Cd Bi Pb Bi Cd Bi, ×1, 14.71, +22.9
Cd Bi Bi Cd Cd Cd Bi Bi Pb Bi Cd Bi, ×1, 15.02, +22.4
Pb Bi Bi Bi Bi Cd Cd Bi Cd Cd Cd Bi, ×1, 14.75, +29.1
Pb Bi Bi Bi Cd Cd Cd Bi Bi Bi Cd Cd, ×1, 14.95, +23.7
Bi Pb Cd Bi Bi Cd Cd Cd Bi Bi Cd Bi, ×1, 15.02, +27.2
Cd Bi Cd Cd Bi Cd Cd Bi Pb Bi Bi Bi, ×1, 14.83, +15.3
Cd Bi Bi Cd Bi Cd Cd Bi Pb Cd Bi Bi, ×1, 14.73, +25.1
Cd Bi Bi Cd Cd Cd Bi Bi Pb Cd Bi Bi, ×1, 14.92, +22.5
Cd Bi Cd Cd Cd Cd Bi Bi Pb Bi Bi Bi, ×1, 15.03, +13.9
Bi Pb Cd Bi Cd Cd Bi Cd Bi Bi Cd Bi, ×1, 15.06, +22.2
Cd Bi Cd Bi Cd Cd Bi Bi Pb Bi Cd Bi, ×1, 14.90, +22.0
Bi Pb Cd Cd Cd Cd Bi Cd Bi Bi Bi Bi, ×1, 15.16, +19.1
Cd Bi Bi Bi Bi Cd Cd Bi Pb Cd Cd Bi, ×1, 14.89, +16.7
Cd Bi Cd Bi Bi Cd Cd Bi Pb Bi Cd Bi, ×1, 14.70, +16.3
Cd Bi Cd Bi Pb Cd Bi Bi Cd Bi Cd Bi, ×1, 14.89, +22.4
Cd Pb Bi Cd Bi Cd Bi Bi Cd Cd Bi Bi, ×1, 15.11, +24.2
Cd Pb Bi Cd Cd Cd Bi Bi Bi Bi Bi Cd, ×1, 15.02, +24.1
Pb Bi Cd Cd Bi Cd Bi Bi Cd Cd Bi Bi, ×1, 14.76, +29.1
Cd Pb Cd Cd Bi Cd Bi Bi Cd Bi Bi Bi, ×1, 15.04, +25.6
Cd Pb Cd Bi Bi Cd Bi Bi Cd Bi Cd Bi, ×1, 14.73, +22.2
Cd Cd Bi Bi Bi Cd Bi Cd Pb Bi Cd Bi, ×1, 15.02, +29.4
Bi Cd Pb Cd Cd Cd Bi Bi Bi Bi Cd Bi, ×1, 14.95, +17.6
Cd Bi Cd Cd Pb Cd Bi Bi Cd Bi Bi Bi, ×1, 15.00, +18.6
Cd Bi Cd Cd Bi Cd Bi Bi Pb Bi Cd Bi, ×1, 14.77, +13.8
Cd Bi Cd Cd Bi Cd Bi Bi Pb Cd Bi Bi, ×1, 14.85, +24.8
Cd Bi Bi Cd Pb Cd Bi Bi Cd Bi Cd Bi, ×1, 15.19, +20.9
Bi Cd Pb Cd Bi Cd Bi Cd Bi Bi Cd Bi, ×1, 15.11, +26.9
Bi Cd Cd Cd Pb Cd Bi Bi Bi Bi Cd Bi, ×1, 14.86, +27.2
Bi Pb Cd Cd Bi Cd Cd Bi Bi Bi Cd Bi, ×1, 15.05, +22.0
Bi Pb Cd Cd Cd Cd Bi Bi Bi Bi Cd Bi, ×1, 14.91, +16.4
Cd Bi Bi Bi Cd Cd Cd Bi Pb Bi Cd Bi, ×1, 14.83, +22.8
Bi Cd Cd Cd Bi Cd Pb Bi Bi Bi Cd Bi, ×1, 14.74, +21.8
Bi Pb Bi Cd Cd Cd Bi Bi Bi Cd Cd Bi, ×1, 14.91, +26.9
Pb Bi Cd Cd Bi Cd Bi Bi Cd Bi Cd Bi, ×1, 14.87, +26.0

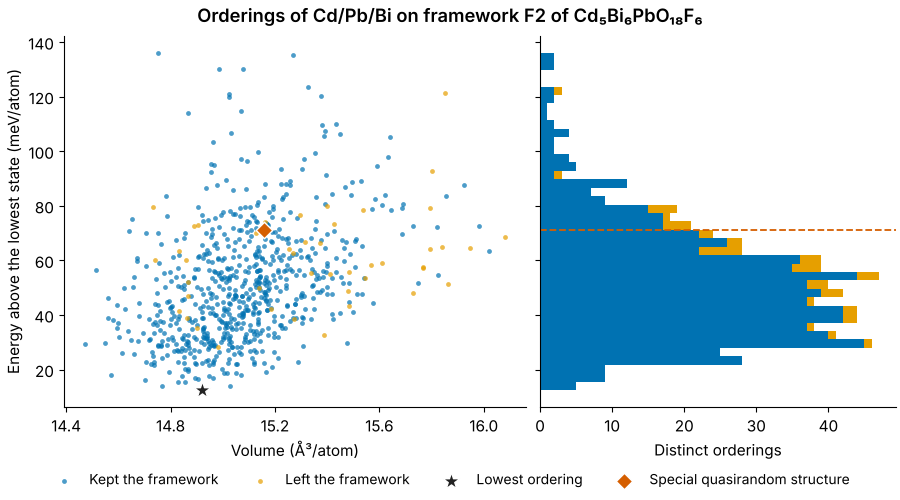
A sample of 733 orderings of Cd/Pb/Bi in the 36-atom cell of framework F2, weighted towards low energies, lies from +12.5 to +136.1 meV/atom once relaxed. The special quasirandom structure lies at +71.0. In 45 the atoms left the framework.
